# The vibrations of K3RbV8Ag3AuO24

The nominal charges in K3RbV8Ag3AuO24 are K +1, Rb +1, V +5, Ag +1, Au +1 and O -2. These are the harmonic vibrations of its low states, in a learned interatomic potential.

## S1, at 0.0 meV/atom

Harmonic phonons, in a supercell of 80 atoms: the mean frequency is 10.40 THz and the highest 30.14 THz.
This small supercell only interpolates most wave vectors, so imaginary modes in it are weak evidence of instability. They came out at q = (0, 0.5, 0.5), 2.19i THz (its cell is too large to follow); q = (0.5, 0, 0.5), 1.76i THz (its cell is too large to follow); q = (0, 0.5, 0), 1.65i THz (its cell is too large to follow); q = (0.5, 0, 0), 1.52i THz (its cell is too large to follow).
On the mesh, 1.8% of the modes came out below 0.3i THz. Imaginary modes count as real in what follows.
The zero-point energy is 64.8 meV/atom. The vibrational free energy is 22.3 meV/atom at 300 K and -225.6 at 900 K, with entropies of 3.13 and 6.04 k per atom.

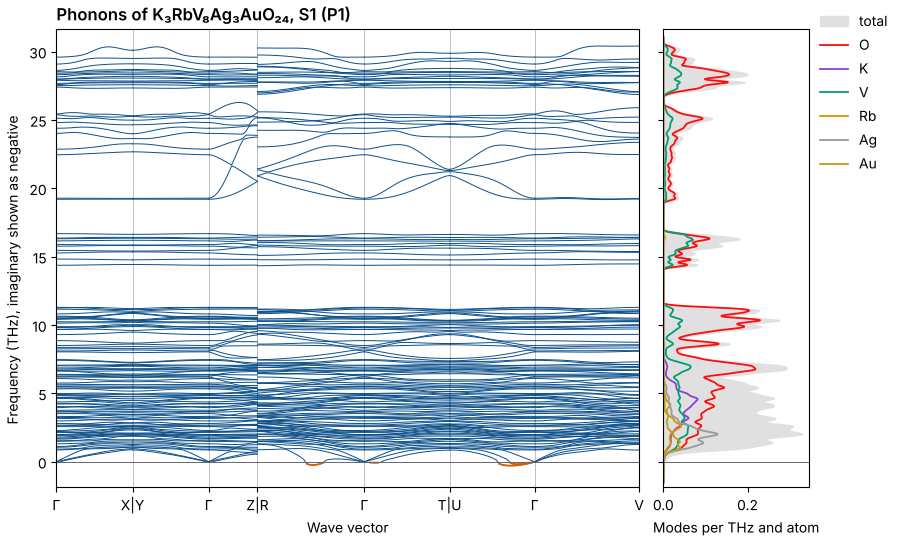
The phonon dispersion of S1, the lowest state, and its density of states by element, from finite displacements in a supercell of 1280 atoms in the learned potential, with no splitting of longitudinal and transverse optical modes at Γ. A branch dips to 0.29i THz, but only where it is interpolated: at the wave vectors that the supercell holds, none is imaginary. The search's smaller supercell had given 2.19i THz at q = (0, 0.5, 0.5), which this one doesn't bear out. The top tenth of the frequency range, which ends near 30.4 THz, is 77% O and 23% V by kinetic energy, and the lowest 15% of the modes are 34% Ag, 24% O and 17% V.

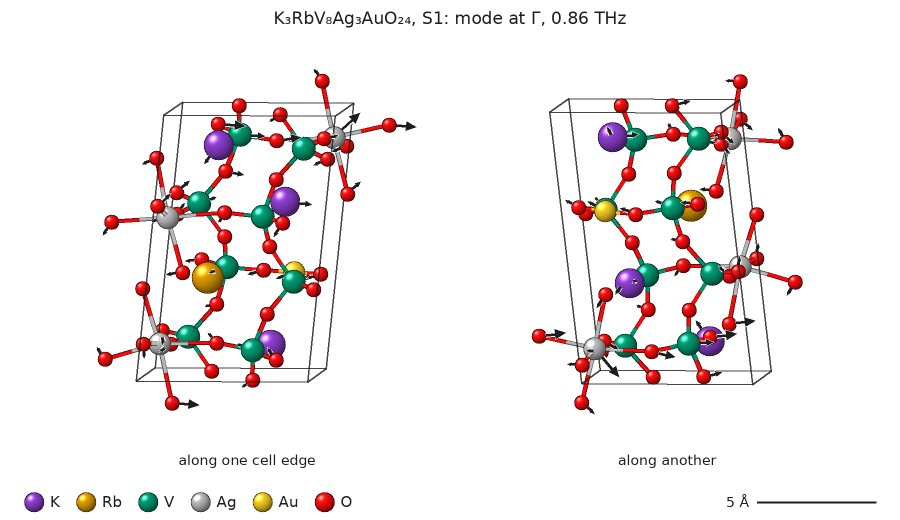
The lowest optical mode at Γ, in S1: 0.86 THz (29 cm⁻¹). By kinetic energy it is 48% Ag, 19% O, 14% Au and 12% V. The arrows give the atoms' displacements, much enlarged and seen along two edges of the cell. Those under 15% of the largest are left out.

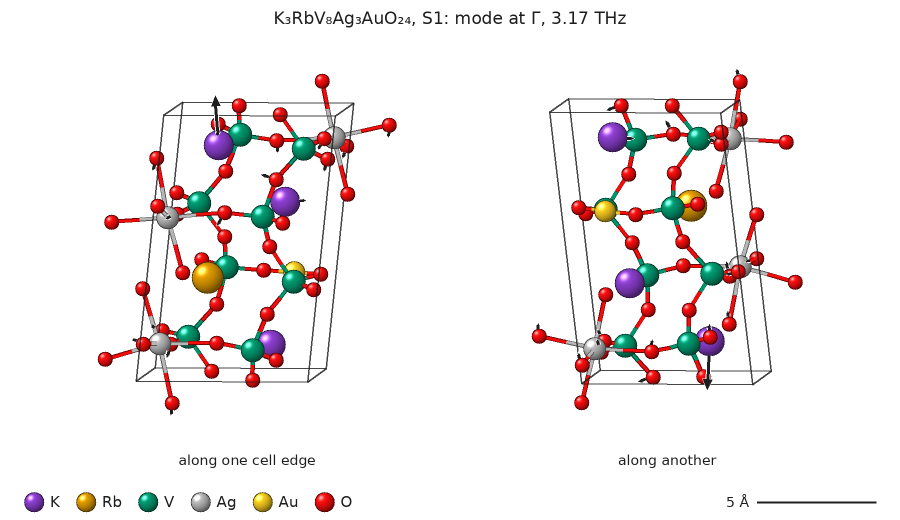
The mode at Γ in which K carries most of the motion, in S1: 3.17 THz (106 cm⁻¹). By kinetic energy it is 67% K and 16% O. The arrows give the atoms' displacements, much enlarged and seen along two edges of the cell. Those under 15% of the largest are left out.

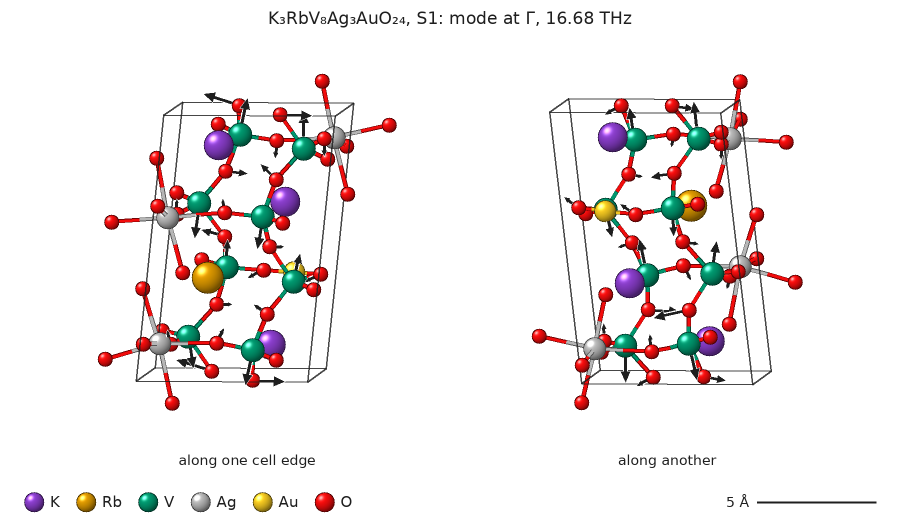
The mode at Γ in which V carries most of the motion, in S1: 16.68 THz (556 cm⁻¹). By kinetic energy it is 63% V and 36% O. The arrows give the atoms' displacements, much enlarged and seen along two edges of the cell. Those under 15% of the largest are left out.

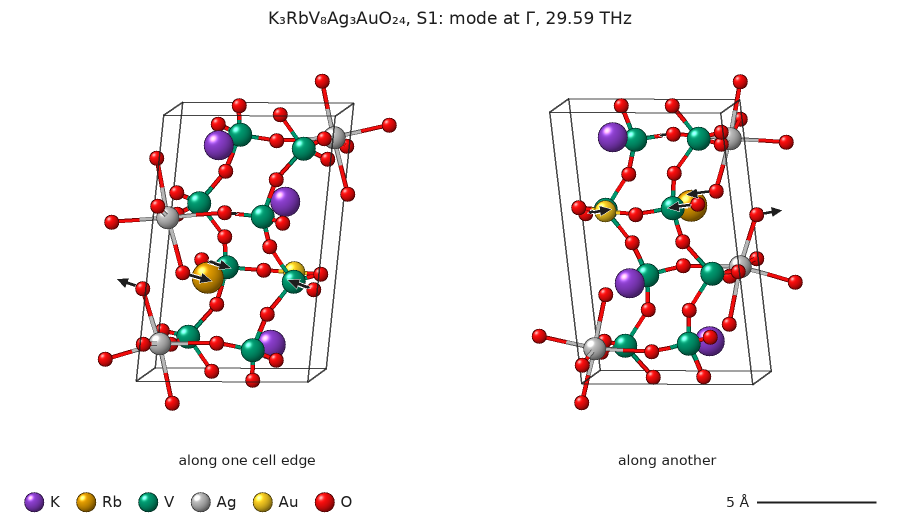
The highest mode at Γ, in S1: 29.59 THz (987 cm⁻¹). By kinetic energy it is 75% O and 25% V. The arrows give the atoms' displacements, much enlarged and seen along two edges of the cell. Those under 15% of the largest are left out.

## S5, at +2.9 meV/atom

Harmonic phonons, in a supercell of 120 atoms: the mean frequency is 10.70 THz and the highest 29.88 THz.
This small supercell only interpolates most wave vectors, so imaginary modes in it are weak evidence of instability. They came out at q = (0, 0.5, 0), 1.04i THz (its cell is too large to follow); q = (0, 0.5, 0.5), 1.03i THz (its cell is too large to follow); q = (0, 0, 0.5), 0.46i THz (its cell is too large to follow).
On the mesh, 0.7% of the modes came out below 0.3i THz. Imaginary modes count as real in what follows.
The zero-point energy is 66.4 meV/atom. The vibrational free energy is 26.2 meV/atom at 300 K and -214.1 at 900 K, with entropies of 2.99 and 5.89 k per atom.

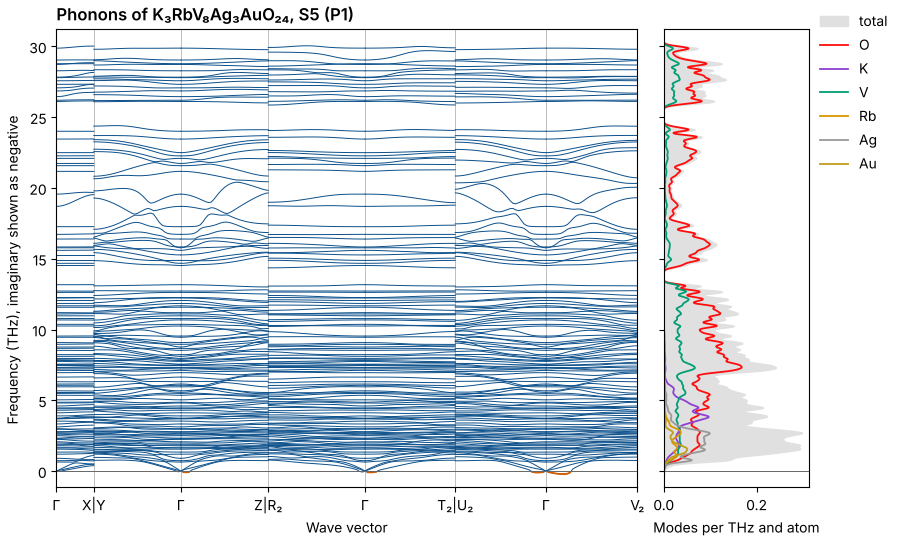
The phonon dispersion of S5, at +2.9 meV/atom, and its density of states by element, from finite displacements in a supercell of 1280 atoms in the learned potential, with no splitting of longitudinal and transverse optical modes at Γ. A branch dips to 0.21i THz, but only where it is interpolated: at the wave vectors that the supercell holds, none is imaginary. The search's smaller supercell had given 1.04i THz at q = (0, 0.5, 0), which this one doesn't bear out. The top tenth of the frequency range, which ends near 30.0 THz, is 74% O and 26% V by kinetic energy, and the lowest 15% of the modes are 31% Ag and 25% O.

## S17, at +3.5 meV/atom

Harmonic phonons, in a supercell of 120 atoms: the mean frequency is 10.70 THz and the highest 29.70 THz.
This small supercell only interpolates most wave vectors, so imaginary modes in it are weak evidence of instability. They came out at q = (0, 0.5, 0), 1.24i THz (its cell is too large to follow); q = (0, 0.5, 0.5), 1.19i THz (its cell is too large to follow); q = (0, 0, 0.5), 0.69i THz (its cell is too large to follow).
On the mesh, 0.7% of the modes came out below 0.3i THz. Imaginary modes count as real in what follows.
The zero-point energy is 66.5 meV/atom. The vibrational free energy is 26.7 meV/atom at 300 K and -212.6 at 900 K, with entropies of 2.97 and 5.87 k per atom.

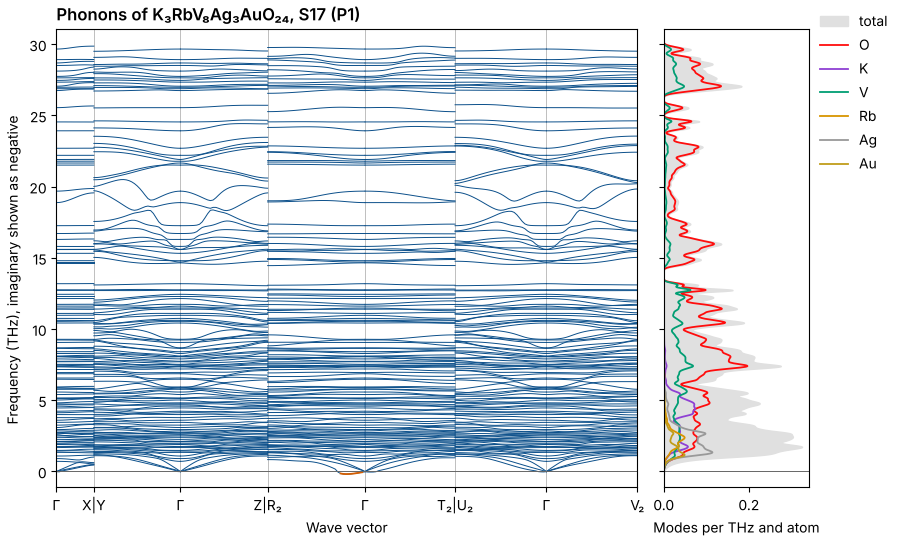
The phonon dispersion of S17, at +3.5 meV/atom, and its density of states by element, from finite displacements in a supercell of 1280 atoms in the learned potential, with no splitting of longitudinal and transverse optical modes at Γ. A branch dips to 0.19i THz, but only where it is interpolated: at the wave vectors that the supercell holds, none is imaginary. The search's smaller supercell had given 1.24i THz at q = (0, 0.5, 0), which this one doesn't bear out. The top tenth of the frequency range, which ends near 29.9 THz, is 74% O and 26% V by kinetic energy, and the lowest 15% of the modes are 31% Ag and 23% O.
